# Thermal conductivity of the lattice: CaSm5Po4P3, polymorph S192

The DFT runs are in VASP (r²SCAN+rVV10).

The nominal charges in CaSm5Po4P3 are Ca +2, Sm +3, Po -2 and P -3.

The potential here is PET-MAD (pet-mad-s v1.6.0), an open one that learned r²SCAN and covers these elements. It has no spin–orbit coupling, and no bar covers that. Po is given a mass of 208.98, and the heat and damage of radioactive decay are left out.

Phonons carry heat in two ways. Each mode travels as a particle until it is scattered, which gives κ = Σ c·v·v·τ/V from its heat capacity c, group velocity v and lifetime τ. Where branches lie closer together than their widths, heat also passes between them like a wave. That second part, the coherence, comes from the terms of the Green–Kubo formula that join two different branches at one wave vector, each weighted by a Lorentzian of their difference in frequency with the sum of their widths. It is negligible in simple crystals, but its share grows with temperature, and it can dominate in large or soft cells. Both need the modes' widths, and so the cubic part of the energy.

## Polymorph S192

The structure (26 atoms in the primitive cell) is at rest in the potential, and its harmonic constants come from a supercell of 208 atoms.

### How anharmonic it is

Six supercells were drawn at each temperature from the harmonic phonons' own distribution of displacements, with zero-point motion and without modes under 0.3 THz. The measure is the rms of the force that the harmonic constants miss, over the rms of the whole force. Perturbation theory is taken here to be rough where that passes 0.4.

| T (K) | All atoms | P | Ca | Sm | Po |
| --- | --- | --- | --- | --- | --- |
| 100 | 0.182 | 0.174 | 0.171 | 0.202 | 0.158 |
| 300 | 0.276 | 0.273 | 0.265 | 0.290 | 0.260 |
| 600 | 0.359 | 0.357 | 0.324 | 0.394 | 0.315 |

### Third-order force constants

Each atom of the primitive cell was moved by ±0.03 Å along each axis, together with each atom within 6.91 Å of it, in a supercell of 104 atoms. That took 47,520 supercells. From the force F on a third atom, Φ = −[F(+,+) − F(+,−) − F(−,+) + F(−,−)]/(4h²), where h is the step. The constants were kept for the 36,566 ordered sets of three atoms, the first in the primitive cell, that all lie within that range of one another. They should not depend on the order of the three, and averaging over the orders changed them by 1.02%. They should also sum to zero over any one atom, since moving the whole crystal costs nothing. The cut-off breaks that rule slightly, and restoring it changed them by 3.80%.

### Widths

A mode decays into two others, or merges with one, at a rate given by the golden rule, and its width is that rate over 2π. The sum runs over a mesh of 240 wave vectors, of which 122 are distinct, with tetrahedra for the conservation of energy. Natural isotopes add a width that doesn't depend on temperature. Widths here are full widths in THz, and a lifetime is τ = 1/(2π × width). These are the optical modes at Γ. The rule fails for a mode that is wider than its frequency, and overstates the isotopes' width in a flat branch. No separate long-range electric term is added to the phonons, so the splitting of longitudinal from transverse optical modes is missing at Γ and rough near it.

| Mode | THz | Width at 100 K | 300 K | 600 K | From isotopes | Lifetime at 300 K (ps) |
| --- | --- | --- | --- | --- | --- | --- |
| 4 | 1.00 | 0.0239 | 0.0763 | 0.1536 | 0.0000 | 2.09 |
| 5 | 1.10 | 0.0249 | 0.0810 | 0.1635 | 0.0000 | 1.96 |
| 6 | 1.21 | 0.0378 | 0.1235 | 0.2492 | 0.0001 | 1.29 |
| 7 | 1.34 | 0.0196 | 0.0662 | 0.1342 | 0.0001 | 2.40 |
| 8 | 1.41 | 0.0218 | 0.0716 | 0.1446 | 0.0001 | 2.22 |
| 9 | 1.47 | 0.0183 | 0.0601 | 0.1214 | 0.0001 | 2.64 |
| 10 | 1.55 | 0.0156 | 0.0538 | 0.1094 | 0.0002 | 2.95 |
| 11 | 1.59 | 0.0166 | 0.0555 | 0.1124 | 0.0002 | 2.86 |
| 12 | 1.67 | 0.0158 | 0.0522 | 0.1056 | 0.0004 | 3.03 |
| 13 | 1.69 | 0.0123 | 0.0409 | 0.0827 | 0.0002 | 3.88 |
| 14 | 1.73 | 0.0123 | 0.0403 | 0.0813 | 0.0001 | 3.94 |
| 15 | 1.81 | 0.0193 | 0.0639 | 0.1293 | 0.0002 | 2.48 |
| 16 | 1.89 | 0.0188 | 0.0603 | 0.1215 | 0.0009 | 2.60 |
| 17 | 1.93 | 0.0237 | 0.0779 | 0.1574 | 0.0005 | 2.03 |
| 18 | 2.01 | 0.0210 | 0.0683 | 0.1381 | 0.0005 | 2.31 |
| 19 | 2.03 | 0.0280 | 0.0903 | 0.1822 | 0.0005 | 1.75 |
| 20 | 2.08 | 0.0225 | 0.0713 | 0.1435 | 0.0006 | 2.21 |
| 21 | 2.10 | 0.0200 | 0.0629 | 0.1266 | 0.0011 | 2.49 |
| 22 | 2.18 | 0.0242 | 0.0770 | 0.1552 | 0.0006 | 2.05 |
| 23 | 2.21 | 0.0221 | 0.0721 | 0.1455 | 0.0006 | 2.19 |
| 24 | 2.26 | 0.0196 | 0.0617 | 0.1240 | 0.0011 | 2.54 |
| 25 | 2.32 | 0.0193 | 0.0601 | 0.1207 | 0.0004 | 2.63 |
| 26 | 2.33 | 0.0374 | 0.1146 | 0.2297 | 0.0007 | 1.38 |
| 27 | 2.44 | 0.0424 | 0.1290 | 0.2584 | 0.0009 | 1.23 |
| 28 | 2.46 | 0.0312 | 0.0967 | 0.1942 | 0.0012 | 1.63 |
| 29 | 2.49 | 0.0225 | 0.0697 | 0.1401 | 0.0010 | 2.25 |
| 30 | 2.58 | 0.0229 | 0.0723 | 0.1457 | 0.0014 | 2.16 |
| 31 | 2.64 | 0.0222 | 0.0688 | 0.1382 | 0.0012 | 2.27 |
| 32 | 2.68 | 0.0256 | 0.0785 | 0.1576 | 0.0026 | 1.96 |
| 33 | 2.77 | 0.0311 | 0.0954 | 0.1913 | 0.0014 | 1.64 |
| 34 | 2.81 | 0.0366 | 0.1114 | 0.2233 | 0.0017 | 1.41 |
| 35 | 2.85 | 0.0349 | 0.1064 | 0.2134 | 0.0010 | 1.48 |
| 36 | 2.89 | 0.0372 | 0.1123 | 0.2248 | 0.0018 | 1.40 |
| 37 | 2.91 | 0.0240 | 0.0727 | 0.1457 | 0.0021 | 2.13 |
| 38 | 3.03 | 0.0322 | 0.0963 | 0.1927 | 0.0029 | 1.60 |
| 39 | 3.11 | 0.0312 | 0.0936 | 0.1874 | 0.0015 | 1.67 |
| 40 | 3.12 | 0.0255 | 0.0769 | 0.1540 | 0.0026 | 2.00 |
| 41 | 3.17 | 0.0250 | 0.0754 | 0.1510 | 0.0015 | 2.07 |
| 42 | 3.19 | 0.0322 | 0.0953 | 0.1904 | 0.0032 | 1.62 |
| 43 | 3.24 | 0.0355 | 0.1059 | 0.2118 | 0.0034 | 1.46 |
| 44 | 3.30 | 0.0290 | 0.0879 | 0.1760 | 0.0041 | 1.73 |
| 45 | 3.37 | 0.0328 | 0.1001 | 0.2008 | 0.0054 | 1.51 |
| 46 | 3.49 | 0.0319 | 0.0945 | 0.1887 | 0.0021 | 1.65 |
| 47 | 3.56 | 0.0246 | 0.0732 | 0.1464 | 0.0060 | 2.01 |
| 48 | 3.64 | 0.0732 | 0.2235 | 0.4481 | 0.0080 | 0.688 |
| 49 | 3.70 | 0.0195 | 0.0578 | 0.1157 | 0.0286 | 1.84 |
| 50 | 3.75 | 0.0419 | 0.1269 | 0.2543 | 0.0064 | 1.19 |
| 51 | 3.80 | 0.0332 | 0.0972 | 0.1940 | 0.0122 | 1.46 |
| 52 | 3.82 | 0.0317 | 0.0932 | 0.1861 | 0.0069 | 1.59 |
| 53 | 3.94 | 0.0359 | 0.1055 | 0.2108 | 0.0168 | 1.30 |
| 54 | 3.97 | 0.0399 | 0.1174 | 0.2345 | 0.0308 | 1.07 |
| 55 | 4.05 | 0.0450 | 0.1404 | 0.2821 | 0.0161 | 1.02 |
| 56 | 4.43 | 0.0857 | 0.2641 | 0.5302 | 0.0049 | 0.592 |
| 57 | 4.55 | 0.0621 | 0.1963 | 0.3952 | 0.0506 | 0.645 |
| 58 | 5.09 | 0.0805 | 0.2478 | 0.4976 | 0.0140 | 0.608 |
| 59 | 5.25 | 0.0650 | 0.2024 | 0.4068 | 0.0084 | 0.755 |
| 60 | 5.37 | 0.0773 | 0.2430 | 0.4891 | 0.0080 | 0.634 |
| 61 | 5.54 | 0.0604 | 0.1851 | 0.3715 | 0.0092 | 0.819 |
| 62 | 5.80 | 0.0880 | 0.2642 | 0.5290 | 0.0026 | 0.597 |
| 63 | 5.85 | 0.0678 | 0.2037 | 0.4081 | 0.0277 | 0.688 |
| 64 | 6.04 | 0.0725 | 0.2147 | 0.4292 | 0.0000 | 0.741 |
| 65 | 6.16 | 0.0487 | 0.1509 | 0.3032 | 0.0000 | 1.05 |
| 66 | 6.33 | 0.0518 | 0.1592 | 0.3195 | 0.0007 | 0.996 |
| 67 | 6.40 | 0.0741 | 0.2256 | 0.4525 | 0.0002 | 0.705 |
| 68 | 6.46 | 0.0732 | 0.2223 | 0.4459 | 0.0006 | 0.714 |
| 69 | 6.77 | 0.0753 | 0.2082 | 0.4130 | 0.0015 | 0.759 |
| 70 | 7.06 | 0.0672 | 0.1858 | 0.3685 | 0.0007 | 0.853 |
| 71 | 7.11 | 0.0700 | 0.1919 | 0.3803 | 0.0006 | 0.827 |
| 72 | 7.17 | 0.0863 | 0.2436 | 0.4844 | 0.0002 | 0.653 |
| 73 | 7.27 | 0.0819 | 0.2239 | 0.4437 | 0.0005 | 0.709 |
| 74 | 7.41 | 0.0574 | 0.1541 | 0.3045 | 0.0007 | 1.03 |
| 75 | 7.44 | 0.0717 | 0.1921 | 0.3795 | 0.0002 | 0.828 |
| 76 | 7.61 | 0.0772 | 0.2033 | 0.4009 | 0.0000 | 0.783 |
| 77 | 7.92 | 0.1176 | 0.3040 | 0.5980 | 0.0004 | 0.523 |
| 78 | 8.44 | 0.1574 | 0.4034 | 0.7924 | 0.0003 | 0.394 |

Over the whole mesh at 300 K, with the branches numbered by frequency and the means weighted by heat capacity:

| Branch | Mean THz | Heat capacity (kJ/(m³ K)) | Mean speed (km/s) | Mean width (THz) | Particle conductivity (mW/(m K)) |
| --- | --- | --- | --- | --- | --- |
| 1 | 0.79 | 18.6 | 1.144 | 0.0483 | 56.5 |
| 2 | 0.90 | 18.6 | 1.032 | 0.0536 | 66.6 |
| 3 | 1.02 | 18.6 | 0.754 | 0.0634 | 41.9 |
| 4 | 1.11 | 18.7 | 0.567 | 0.0663 | 6.8 |
| 5 | 1.19 | 18.7 | 0.461 | 0.0682 | 4.5 |
| 6 | 1.25 | 18.7 | 0.436 | 0.0697 | 3.9 |
| 7 | 1.32 | 18.6 | 0.414 | 0.0633 | 3.9 |
| 8 | 1.39 | 18.6 | 0.343 | 0.0644 | 2.5 |
| 9 | 1.46 | 18.6 | 0.300 | 0.0614 | 1.9 |
| 10 | 1.52 | 18.6 | 0.268 | 0.0594 | 1.6 |
| 11 | 1.57 | 18.6 | 0.294 | 0.0598 | 1.8 |
| 12 | 1.62 | 18.6 | 0.288 | 0.0576 | 1.7 |
| 13 | 1.67 | 18.6 | 0.286 | 0.0567 | 1.8 |
| 14 | 1.71 | 18.6 | 0.264 | 0.0588 | 1.4 |
| 15 | 1.76 | 18.6 | 0.267 | 0.0615 | 1.4 |
| 16 | 1.82 | 18.6 | 0.278 | 0.0642 | 1.6 |
| 17 | 1.87 | 18.6 | 0.275 | 0.0715 | 1.4 |
| 18 | 1.93 | 18.6 | 0.300 | 0.0709 | 1.5 |
| 19 | 1.99 | 18.6 | 0.296 | 0.0710 | 1.5 |
| 20 | 2.04 | 18.6 | 0.267 | 0.0740 | 1.2 |
| 21 | 2.09 | 18.5 | 0.240 | 0.0762 | 1.0 |
| 22 | 2.14 | 18.5 | 0.249 | 0.0801 | 1.0 |
| 23 | 2.19 | 18.5 | 0.246 | 0.0788 | 0.9 |
| 24 | 2.23 | 18.5 | 0.210 | 0.0789 | 0.7 |
| 25 | 2.28 | 18.5 | 0.275 | 0.0749 | 1.3 |
| 26 | 2.33 | 18.5 | 0.286 | 0.0776 | 1.3 |
| 27 | 2.39 | 18.5 | 0.289 | 0.0889 | 1.1 |
| 28 | 2.44 | 18.5 | 0.299 | 0.0904 | 1.2 |
| 29 | 2.51 | 18.5 | 0.287 | 0.0950 | 1.1 |
| 30 | 2.57 | 18.5 | 0.266 | 0.0941 | 0.9 |
| 31 | 2.62 | 18.4 | 0.266 | 0.0986 | 0.9 |
| 32 | 2.68 | 18.4 | 0.225 | 0.0955 | 0.6 |
| 33 | 2.73 | 18.4 | 0.210 | 0.0945 | 0.6 |
| 34 | 2.77 | 18.4 | 0.197 | 0.0956 | 0.5 |
| 35 | 2.83 | 18.4 | 0.187 | 0.0987 | 0.4 |
| 36 | 2.88 | 18.4 | 0.172 | 0.1031 | 0.3 |
| 37 | 2.93 | 18.4 | 0.176 | 0.1004 | 0.4 |
| 38 | 2.98 | 18.4 | 0.222 | 0.1007 | 0.6 |
| 39 | 3.04 | 18.4 | 0.208 | 0.0982 | 0.6 |
| 40 | 3.09 | 18.3 | 0.203 | 0.0981 | 0.5 |
| 41 | 3.14 | 18.3 | 0.219 | 0.0958 | 0.6 |
| 42 | 3.19 | 18.3 | 0.178 | 0.0959 | 0.4 |
| 43 | 3.24 | 18.3 | 0.178 | 0.0941 | 0.4 |
| 44 | 3.30 | 18.3 | 0.203 | 0.0901 | 0.6 |
| 45 | 3.38 | 18.3 | 0.151 | 0.0983 | 0.3 |
| 46 | 3.47 | 18.2 | 0.106 | 0.0924 | 0.1 |
| 47 | 3.54 | 18.2 | 0.136 | 0.0876 | 0.3 |
| 48 | 3.64 | 18.2 | 0.145 | 0.1814 | 0.1 |
| 49 | 3.70 | 18.2 | 0.092 | 0.1099 | 0.1 |
| 50 | 3.74 | 18.2 | 0.087 | 0.1116 | 0.1 |
| 51 | 3.79 | 18.2 | 0.115 | 0.1145 | 0.1 |
| 52 | 3.84 | 18.1 | 0.120 | 0.1175 | 0.1 |
| 53 | 3.93 | 18.1 | 0.109 | 0.1213 | 0.1 |
| 54 | 3.98 | 18.1 | 0.089 | 0.1301 | 0.1 |
| 55 | 4.07 | 18.1 | 0.107 | 0.1774 | 0.1 |
| 56 | 4.48 | 17.9 | 0.242 | 0.2410 | 0.3 |
| 57 | 4.59 | 17.9 | 0.150 | 0.2710 | 0.1 |
| 58 | 5.00 | 17.8 | 0.327 | 0.2225 | 0.7 |
| 59 | 5.20 | 17.7 | 0.108 | 0.2805 | 0.1 |
| 60 | 5.46 | 17.6 | 0.220 | 0.2347 | 0.3 |
| 61 | 5.55 | 17.5 | 0.137 | 0.2085 | 0.1 |
| 62 | 5.71 | 17.5 | 0.253 | 0.2509 | 0.3 |
| 63 | 5.85 | 17.4 | 0.136 | 0.2128 | 0.1 |
| 64 | 6.06 | 17.3 | 0.076 | 0.2248 | 0.0 |
| 65 | 6.14 | 17.3 | 0.063 | 0.1182 | 0.0 |
| 66 | 6.31 | 17.2 | 0.188 | 0.2076 | 0.2 |
| 67 | 6.42 | 17.2 | 0.133 | 0.1929 | 0.1 |
| 68 | 6.53 | 17.1 | 0.244 | 0.1965 | 0.3 |
| 69 | 6.78 | 17.0 | 0.116 | 0.2455 | 0.1 |
| 70 | 6.98 | 16.9 | 0.176 | 0.1982 | 0.2 |
| 71 | 7.09 | 16.8 | 0.202 | 0.2130 | 0.2 |
| 72 | 7.21 | 16.8 | 0.160 | 0.2349 | 0.1 |
| 73 | 7.28 | 16.7 | 0.156 | 0.2167 | 0.1 |
| 74 | 7.41 | 16.7 | 0.095 | 0.1949 | 0.0 |
| 75 | 7.48 | 16.6 | 0.113 | 0.2215 | 0.1 |
| 76 | 7.70 | 16.5 | 0.230 | 0.1897 | 0.3 |
| 77 | 8.06 | 16.3 | 0.428 | 0.3012 | 0.6 |
| 78 | 8.42 | 16.1 | 0.215 | 0.4184 | 0.1 |

The heat capacity comes to 1.41 MJ/(m³ K), and the last column to 0.229 W/(m K). The mean mode moves at 0.25 km/s and has a width of 0.13 THz, against a mean spacing between branches of 8.50/78 = 0.11 THz. Weighted by the particle conductivity, the median speed is 1.87 km/s, the median lifetime 5.0 ps and the median mean free path 10 nm.

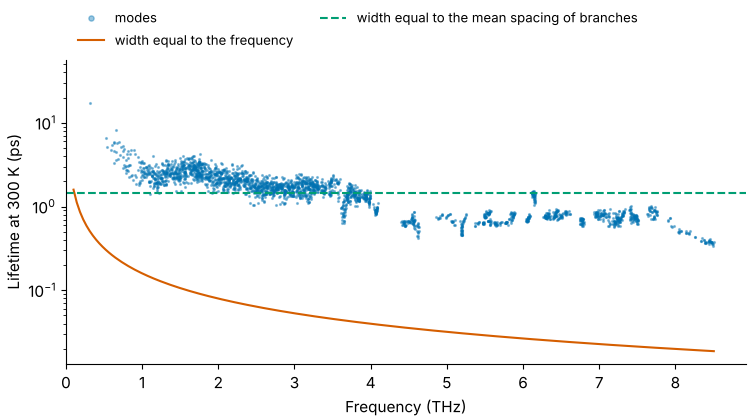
The lifetimes at 300 K of 2,500 modes of S192, picked at random from the mesh's distinct wave vectors. Modes below the dashed line overlap their neighbours, as do some above it where branches crowd. Below the solid line a mode would hardly oscillate, and none of those drawn lies there.

### The conductivity

Conductivities are in W/(m K). x, y and z are the Cartesian axes in which the conventional cell's unit vectors are a = (1.000, 0.000, 0.000), b = (−0.255, −0.967, 0.000), c = (−0.004, −0.001, −1.000).

| T (K) | xx | yy | zz | yz | xz | xy | Mean as particles | Mean between branches | Mean in total | Width ÷ frequency, capped at 100%, mean by heat capacity |
| --- | --- | --- | --- | --- | --- | --- | --- | --- | --- | --- |
| 50 | 1.712 | 1.912 | 1.628 | −0.124 | 0.025 | 0.004 | 1.702 | 0.049 | 1.751 | 0.6% |
| 100 | 0.840 | 0.900 | 0.773 | −0.059 | 0.017 | −0.001 | 0.729 | 0.108 | 0.837 | 1.2% |
| 150 | 0.622 | 0.649 | 0.563 | −0.043 | 0.012 | −0.003 | 0.469 | 0.142 | 0.611 | 1.8% |
| 200 | 0.525 | 0.537 | 0.470 | −0.036 | 0.010 | −0.005 | 0.347 | 0.163 | 0.510 | 2.4% |
| 300 | 0.432 | 0.432 | 0.384 | −0.028 | 0.008 | −0.006 | 0.229 | 0.187 | 0.416 | 3.6% |
| 400 | 0.386 | 0.382 | 0.342 | −0.024 | 0.007 | −0.007 | 0.171 | 0.199 | 0.370 | 4.9% |
| 500 | 0.358 | 0.351 | 0.318 | −0.021 | 0.007 | −0.007 | 0.137 | 0.205 | 0.342 | 6.1% |
| 600 | 0.339 | 0.330 | 0.301 | −0.019 | 0.006 | −0.007 | 0.114 | 0.209 | 0.323 | 7.3% |
| 750 | 0.318 | 0.308 | 0.283 | −0.017 | 0.006 | −0.007 | 0.091 | 0.212 | 0.303 | 9.1% |
| 900 | 0.302 | 0.293 | 0.271 | −0.015 | 0.005 | −0.006 | 0.076 | 0.212 | 0.288 | 10.9% |

At 300 K the principal values are 0.370, 0.428 and 0.450, and the terms between branches give 45% of the mean. From 300 to 600 K the mean goes as T to the power −0.36, where particles with a classical heat capacity would give −1. The value at 50 K hangs on few modes, and is the least sure.

With the heat capacity C, the mean conductivity gives the diffusivity κ/C, which sets how fast a change of temperature spreads, and the effusivity √(κC), which sets how much heat a surface takes up.

| T (K) | κ (W/(m K)) | C (MJ/(m³ K)) | Diffusivity (mm²/s) | Effusivity (W √s/(m² K)) |
| --- | --- | --- | --- | --- |
| 100 | 0.837 | 1.12 | 0.751 | 970 |
| 300 | 0.416 | 1.41 | 0.295 | 770 |
| 600 | 0.323 | 1.45 | 0.223 | 680 |

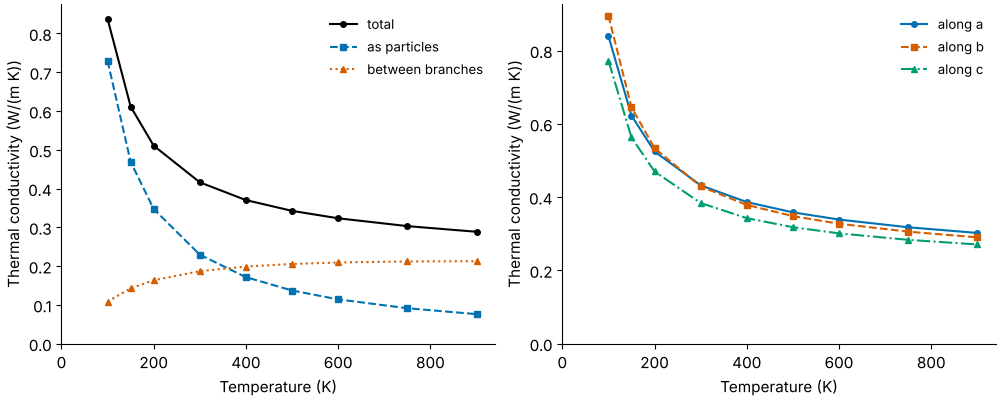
The lattice's thermal conductivity of S192, from the first run (on a mesh, with Lorentzian lines), as the mean over directions with its two parts (left), and in total along the conventional cell's axes (right).

### Which phonons carry it

| Frequency (THz) | Particle conductivity at 300 K (mW/(m K)) |
| --- | --- |
| 0.00 to 0.43 | 32.4 |
| 0.43 to 0.85 | 103.9 |
| 0.85 to 1.28 | 43.3 |
| 1.28 to 1.70 | 16.0 |
| 1.70 to 2.13 | 11.0 |
| 2.13 to 2.55 | 8.5 |
| 2.55 to 2.98 | 4.8 |
| 2.98 to 3.40 | 3.5 |
| 3.40 to 3.83 | 0.9 |
| 3.83 to 4.25 | 0.4 |
| 4.25 to 4.68 | 0.4 |
| 4.68 to 5.10 | 0.7 |
| 5.10 to 5.53 | 0.4 |
| 5.53 to 5.95 | 0.5 |
| 5.95 to 6.38 | 0.3 |
| 6.38 to 6.80 | 0.5 |
| 6.80 to 7.23 | 0.5 |
| 7.23 to 7.65 | 0.3 |
| 7.65 to 8.08 | 0.7 |
| 8.08 to 8.51 | 0.3 |

| Mean free path up to (nm) | Share of the particle conductivity |
| --- | --- |
| 0.12 | 0.3% |
| 0.24 | 1.7% |
| 0.48 | 5.6% |
| 0.96 | 14.7% |
| 1.9 | 24.8% |
| 3.9 | 33.1% |
| 7.7 | 43.0% |
| 15 | 61.4% |
| 31 | 84.0% |

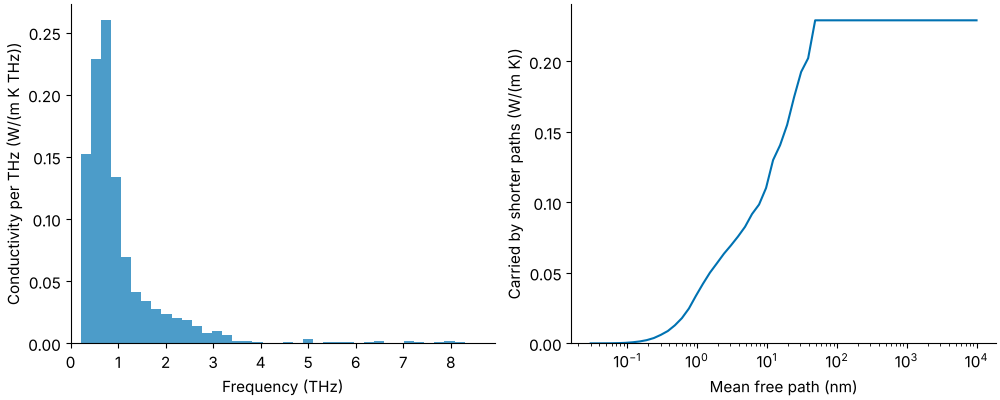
Which phonons of S192 carry the particle part of the conductivity at 300 K, by frequency (left) and accumulated over mean free path (right). Half of it comes from under 0.8 THz, and half from paths shorter than 10 nm.

Walls a distance L apart add a rate of about v/L to each mode. This is the mean conductivity with them, taking the terms between branches as unchanged, beside that of an isotopically pure crystal.

| T (K) | Large crystal | L = 10 nm | L = 30 nm | L = 100 nm | L = 1,000 nm | No isotopes |
| --- | --- | --- | --- | --- | --- | --- |
| 100 | 0.837 | 0.353 | 0.484 | 0.637 | 0.804 | 0.843 |
| 300 | 0.416 | 0.313 | 0.355 | 0.390 | 0.413 | 0.417 |
| 600 | 0.323 | 0.286 | 0.304 | 0.316 | 0.322 | 0.323 |

### Convergence

At 300 K, as means over directions in W/(m K):

| Run | Wave vectors | Range of the constants (Å) | As particles | Between branches | Total |
| --- | --- | --- | --- | --- | --- |
| Main | 240 | 6.91 | 0.229 | 0.187 | 0.416 |
| Coarser mesh | 96 | 6.91 | 0.209 | 0.188 | 0.397 |
| Coarser mesh and shorter range | 96 | 5.67 | 0.236 | 0.185 | 0.421 |

The bar below also uses the test against r²SCAN+rVV10 that was made for the thermal expansion, in which the potential's harmonic forces were 0.54 times DFT's, and its anharmonic ones 0.78 times.

The runs' differences give an error bar on the mean at 300 K. Where the finer mesh gives more, what a mesh misses is taken to go as its spacing. The particle part goes as the harmonic constants to the power 3.5, over the square of the cubic ones, and the coherence roughly as the root of the harmonic ones. Scaling each set to match DFT's forces gives the last two rows.

| Source | Arithmetic | Change (W/(m K)) |
| --- | --- | --- |
| Mesh, carried on to an endless one | (0.416 − 0.397)/(∛(240/96) − 1) | 0.053 |
| Range of the constants | 0.421 − 0.397 | 0.024 |
| The potential against DFT, in the particle part | 0.229 × (0.78²/0.54^3.5 − 1) | 0.975 |
| The potential against DFT, in the coherence | 0.187 × (1/√0.54 − 1) | 0.067 |

The root of the sum of their squares is 0.979 W/(m K).

A finite mesh misses the longest sound waves, and relaxation times treat collisions that keep the crystal momentum as if they resisted the flow. Both tend to make the value too low, and leaving out four-phonon scattering and defects makes it too high.

## The polymorph's values

At 300 K the mean is 0.4 ± 1.0 W/(m K). That bar is the mean's alone, and covers the mesh and the range of the third-order constants, and the potential's difference from DFT. It doesn't cover the harmonic supercell's size, four-phonon scattering, the shift of frequencies with temperature or defects, which may matter more.

At 300 K S192 conducts 0.432, 0.429 and 0.384 W/(m K) along its conventional axes a, b and c. Half of its particle part comes from mean free paths under 10 nm, and grains of 30 nm would bring the mean down to 0.355 W/(m K).

For these phonons DFT's structure of S192 was relaxed afresh in PET-MAD, which changed it by −8.8% in volume and up to 0.17 Å in an atom's place. The phonons are those of the result, which can differ from the search's structure too. No separate long-range electric term is added to the phonons, so the splitting of longitudinal from transverse optical modes is missing at Γ and rough near it. The values are for a perfect crystal, and assume that the phase survives at each temperature.


